# The electronic properties of each polymorph of K12Mg4Zn3Sn5F36

The nominal charges in K12Mg4Zn3Sn5F36 are K +1, Mg +2, Zn +2, Sn +2 and F -1. A search with a learned interatomic potential found its low states, of which a few were chosen to stand for the rest. The states were relaxed in DFT (VASP 6.6.1, r²SCAN+rVV10, PAW, a cutoff of 600 eV, no spin-orbit coupling and no U), keeping their symmetry. They were picked by the potential's energies, as the lowest states of the close polymorphs and of some unlike ones, with samples of the orderings, so some low states are left out. The relaxations used a coarser k-mesh than the final energies and bands. A structure is given by its space group, its conventional cell in Å and degrees, and one atom of each site, with its Wyckoff position and fractional coordinates. Wave vectors and meshes refer to the primitive cell that was calculated, which isn't always the one printed. An atom's neighbours are those within 1.2 times the distance of its nearest, with each distance scaled by the two atoms' covalent radii, and any within the sum of those radii.

The states, with their space group (at a looser tolerance than in the listed structures), their energy in meV per atom above the lowest in DFT and in the learned potential, their volume in Å³/atom, and their r²SCAN+rVV10 gap in eV:
S103 (an ordered state), P1: 0.0, +2.2, 14.33, 3.46 (6.03 in the hybrid)
S57 (an ordered state), P1: +0.1, +1.5, 14.51, 4.04 (6.81 in the hybrid)
S73 (an ordered state), P1: +1.8, +1.8, 14.66, 3.91 (6.61 in the hybrid)
F2-1 (one ordering of polymorph F2), P1: +2.0, +0.5, 15.07, 2.93 (5.36 in the hybrid)
F3-1 (one ordering of polymorph F3), P1: +2.2, +0.9, 15.21, 4.15 (6.76 in the hybrid)
F1-1 (one ordering of polymorph F1), P1: +2.3, 0.0, 15.39, 3.78 (6.34 in the hybrid)
F1-7 (an ordering of polymorph F1), P1: +2.5, +0.2, 15.35, 3.79 (6.36 in the hybrid)
F1-2 (an ordering of polymorph F1), P1: +2.6, 0.0, 15.36, 3.79 (6.36 in the hybrid)
F2-7 (an ordering of polymorph F2), P1: +2.8, +1.0, 15.08, 2.96 (5.39 in the hybrid)
F1-10 (an ordering of polymorph F1), P1: +3.2, +0.4, 15.35, 3.77 (6.37 in the hybrid)
F3-6 (an ordering of polymorph F3), P1: +3.2, +1.5, 15.19, 4.12 (6.74 in the hybrid)
S37 (an ordered state), P1: +3.5, +1.2, 15.38, 3.64 (6.16 in the hybrid)
F2-25 (an ordering of polymorph F2), P1: +3.5, +2.0, 15.12, 2.92 (5.35 in the hybrid)
S30 (an ordering of polymorph F1), P1: +3.8, +1.1, 15.34, 3.66 (6.25 in the hybrid)
F1-14 (an ordering of polymorph F1), P1: +4.1, +0.9, 15.31, 3.78 (6.38 in the hybrid)
S64 (an ordering of polymorph F1), P1: +4.6, +1.7, 15.35, 3.64 (6.23 in the hybrid)
S149 (an ordering of polymorph F3), P1: +4.7, +3.0, 15.19, 4.09 (6.71 in the hybrid)
S271 (an ordered state, assigned to no polymorph), P1: +5.5, +4.5, 15.16, 3.95 (6.64 in the hybrid)
S60 (an ordered state), P1: +6.2, +1.6, 15.61, 3.53 (6.02 in the hybrid)
S114 (an ordered state of polymorph S60), P1: +7.3, +2.4, 15.65, 3.46 (5.97 in the hybrid)
F3-43 (an ordering of polymorph F3), P1: +9.6, +9.4, 15.06, 4.06 (6.72 in the hybrid)
F2-47 (an ordering of polymorph F2), P1: +10.2, +6.1, 15.24, 3.00 (5.46 in the hybrid)
S748 (an ordered state), P1: +12.8, +8.8, 15.50, 3.69 (6.26 in the hybrid)
S2340 (an ordered state), P1: +23.1, +21.7, 14.96, 4.14 (6.88 in the hybrid)
F1-SQS (a special quasirandom structure of polymorph F1), P1: +86.4, +79.5, 16.03, 3.89 (6.59 in the hybrid)
The hybrid's share of exact exchange is 1/ε∞. For F1-1, F1-2, F1-7, F1-10, F3-1, F1-14, S30, F3-6, S64, S149, S271, S748, S2340, F2-1, F2-25, F2-47, F2-7, S73, S57, S37, S60, S114, F1-SQS and F3-43 it was taken from another low structure's ε∞. Any other ordering takes its framework's.

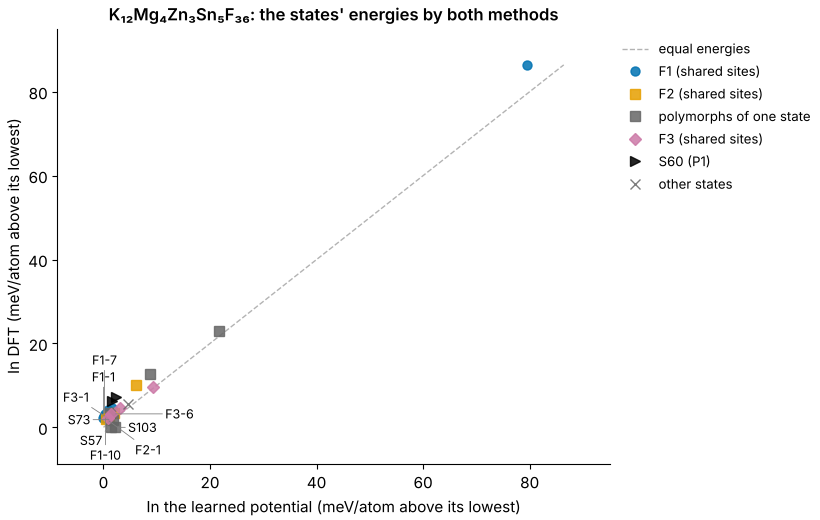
The static energies of the 25 states relaxed in r²SCAN+rVV10 against the learned potential's, by polymorph. DFT puts S103 lowest, and the potential's lowest of these, F1-1, 2.3 meV/atom above it. After a common shift the two differ by 1.9 meV/atom, as a root mean square.

## Each polymorph's properties

Each polymorph has its own properties, averaged over its own orderings and no others. An ordering's share is the potential's, for all the orderings that it stands for, times the Boltzmann factor of what DFT changes in the energy of its cell. Where one ordering's DFT energy is rough, its polymorph keeps the potential's shares, and DFT moves no weight. An error of 1 meV per atom in a large cell is several kT, so DFT's shares can fall on one ordering by chance, and the average under the potential's own shares follows in brackets. The spread is that over the orderings. The polymorphs' properties are for static structures, with no thermal expansion and no shift of the gap by vibrations.

Polymorph S103, which is taken as one ordered structure:
volume: 14.33 Å³/atom
r²SCAN+rVV10 gap: 3.457 eV
r²SCAN+rVV10 direct gap: 3.467 eV
gap in the hybrid: 6.031 eV
mean inverse hole mass: 0.06 per electron mass
mean inverse electron mass: 0.08 per electron mass
framework's ε∞: 2.50

Polymorph S57, which is taken as one ordered structure:
volume: 14.51 Å³/atom
r²SCAN+rVV10 gap: 4.039 eV
r²SCAN+rVV10 direct gap: 4.068 eV
gap in the hybrid: 6.813 eV
mean inverse hole mass: 0.06 per electron mass
mean inverse electron mass: 0.45 per electron mass

Polymorph S73, which is taken as one ordered structure:
volume: 14.66 Å³/atom
r²SCAN+rVV10 gap: 3.909 eV
r²SCAN+rVV10 direct gap: 3.966 eV
gap in the hybrid: 6.611 eV
mean inverse hole mass: 0.41 per electron mass
mean inverse electron mass: 0.29 per electron mass

Polymorph F2 at 100 K: F2-1 93%, F2-7 6.5%. That is 1.1 effective orderings, and DFT moved 12% of the weight.
volume: 15.07 Å³/atom, spread 0.00 (15.07)
r²SCAN+rVV10 gap: 2.933 eV, spread 0.007 (2.937)
r²SCAN+rVV10 direct gap: 3.061 eV, spread 0.007 (3.065)
gap in the hybrid: 5.363 eV, spread 0.007 (5.367)
mean inverse hole mass: 0.20 per electron mass, spread 0.00 (0.21)
mean inverse electron mass: -0.03 per electron mass, spread 0.01 (-0.03) (negative, so the band's curvature isn't resolved)

Polymorph F2 at 200 K: F2-1 54%, F2-7 41%, F2-25 5.2%. That is 2.2 effective orderings, and DFT moved 15% of the weight.
volume: 15.08 Å³/atom, spread 0.01 (15.08)
r²SCAN+rVV10 gap: 2.942 eV, spread 0.014 (2.947)
r²SCAN+rVV10 direct gap: 3.071 eV, spread 0.015 (3.075)
gap in the hybrid: 5.373 eV, spread 0.015 (5.378)
mean inverse hole mass: 0.21 per electron mass, spread 0.00 (0.21)
mean inverse electron mass: -0.03 per electron mass, spread 0.02 (-0.04) (negative, so the band's curvature isn't resolved)

Polymorph F2 at 300 K: F2-7 55%, F2-1 29%, F2-25 16%. That is 2.4 effective orderings, and DFT moved 10% of the weight.
volume: 15.08 Å³/atom, spread 0.02 (15.08)
r²SCAN+rVV10 gap: 2.945 eV, spread 0.016 (2.948)
r²SCAN+rVV10 direct gap: 3.074 eV, spread 0.016 (3.077)
gap in the hybrid: 5.377 eV, spread 0.016 (5.380)
mean inverse hole mass: 0.21 per electron mass, spread 0.00 (0.21)
mean inverse electron mass: -0.03 per electron mass, spread 0.02 (-0.04) (negative, so the band's curvature isn't resolved)

Polymorph F2 at 450 K: F2-7 57%, F2-25 27%, F2-1 16%. That is 2.4 effective orderings, and DFT moved 7.1% of the weight.
volume: 15.09 Å³/atom, spread 0.02 (15.09)
r²SCAN+rVV10 gap: 2.944 eV, spread 0.017 (2.947)
r²SCAN+rVV10 direct gap: 3.073 eV, spread 0.018 (3.075)
gap in the hybrid: 5.377 eV, spread 0.017 (5.379)
mean inverse hole mass: 0.21 per electron mass, spread 0.00 (0.21)
mean inverse electron mass: -0.03 per electron mass, spread 0.03 (-0.03) (negative, so the band's curvature isn't resolved)

Polymorph F2 at 600 K: F2-7 55%, F2-25 34%, F2-1 11%. That is 2.3 effective orderings, and DFT moved 5.9% of the weight.
volume: 15.09 Å³/atom, spread 0.02 (15.09)
r²SCAN+rVV10 gap: 2.943 eV, spread 0.018 (2.946)
r²SCAN+rVV10 direct gap: 3.071 eV, spread 0.018 (3.073)
gap in the hybrid: 5.375 eV, spread 0.018 (5.378)
mean inverse hole mass: 0.21 per electron mass, spread 0.01 (0.20)
mean inverse electron mass: -0.02 per electron mass, spread 0.03 (-0.02) (negative, so the band's curvature isn't resolved)

Polymorph F2 at 750 K: F2-7 52%, F2-25 39%, F2-1 8.6%. That is 2.3 effective orderings, and DFT moved 5.5% of the weight.
volume: 15.10 Å³/atom, spread 0.02 (15.10)
r²SCAN+rVV10 gap: 2.942 eV, spread 0.019 (2.945)
r²SCAN+rVV10 direct gap: 3.070 eV, spread 0.019 (3.071)
gap in the hybrid: 5.375 eV, spread 0.018 (5.378)
mean inverse hole mass: 0.20 per electron mass, spread 0.02 (0.20)
mean inverse electron mass: -0.02 per electron mass, spread 0.04 (-0.01) (negative, so the band's curvature isn't resolved)

Polymorph F2 at 900 K: F2-7 50%, F2-25 42%, F2-1 7.3%. That is 2.3 effective orderings, and DFT moved 5.6% of the weight.
volume: 15.10 Å³/atom, spread 0.02 (15.10)
r²SCAN+rVV10 gap: 2.942 eV, spread 0.019 (2.946)
r²SCAN+rVV10 direct gap: 3.069 eV, spread 0.020 (3.068)
gap in the hybrid: 5.375 eV, spread 0.020 (5.379)
mean inverse hole mass: 0.20 per electron mass, spread 0.03 (0.19)
mean inverse electron mass: -0.01 per electron mass, spread 0.05 (0.00) (negative, so the band's curvature isn't resolved)

Polymorph F2 at 1050 K: F2-7 49%, F2-25 43%, F2-1 6.4%, F2-47 1.7%. That is 2.3 effective orderings, and DFT moved 6.1% of the weight.
volume: 15.10 Å³/atom, spread 0.03 (15.11)
r²SCAN+rVV10 gap: 2.942 eV, spread 0.020 (2.947)
r²SCAN+rVV10 direct gap: 3.068 eV, spread 0.021 (3.065)
gap in the hybrid: 5.375 eV, spread 0.021 (5.381)
mean inverse hole mass: 0.20 per electron mass, spread 0.04 (0.18)
mean inverse electron mass: -0.01 per electron mass, spread 0.07 (0.02) (negative, so the band's curvature isn't resolved)

Polymorph F2 at 1200 K: F2-7 47%, F2-25 44%, F2-1 5.7%, F2-47 3.1%. That is 2.4 effective orderings, and DFT moved 8.2% of the weight.
volume: 15.10 Å³/atom, spread 0.03 (15.11)
r²SCAN+rVV10 gap: 2.942 eV, spread 0.021 (2.948)
r²SCAN+rVV10 direct gap: 3.067 eV, spread 0.022 (3.062)
gap in the hybrid: 5.376 eV, spread 0.024 (5.384)
mean inverse hole mass: 0.20 per electron mass, spread 0.05 (0.17)
mean inverse electron mass: 0.00 per electron mass, spread 0.08 (0.03)

Polymorph F2 at 1500 K: F2-25 45%, F2-7 44%, F2-47 7.1%, F2-1 4.8%. That is 2.5 effective orderings, and DFT moved 12% of the weight.
volume: 15.11 Å³/atom, spread 0.04 (15.13)
r²SCAN+rVV10 gap: 2.944 eV, spread 0.024 (2.952)
r²SCAN+rVV10 direct gap: 3.063 eV, spread 0.024 (3.057)
gap in the hybrid: 5.379 eV, spread 0.029 (5.390)
mean inverse hole mass: 0.18 per electron mass, spread 0.08 (0.15)
mean inverse electron mass: 0.02 per electron mass, spread 0.12 (0.07)

Polymorph F2 at 1800 K: F2-25 43%, F2-7 40%, F2-47 12%, F2-1 4.1%. That is 2.7 effective orderings, and DFT moved 14% of the weight.
volume: 15.12 Å³/atom, spread 0.05 (15.14)
r²SCAN+rVV10 gap: 2.947 eV, spread 0.027 (2.956)
r²SCAN+rVV10 direct gap: 3.060 eV, spread 0.027 (3.051)
gap in the hybrid: 5.383 eV, spread 0.034 (5.396)
mean inverse hole mass: 0.17 per electron mass, spread 0.10 (0.13)
mean inverse electron mass: 0.04 per electron mass, spread 0.15 (0.10)

Polymorph F3 at 100 K: F3-1 98%, F3-6 1.5%. That is 1.0 effective orderings, and DFT moved 20% of the weight.
volume: 15.21 Å³/atom, spread 0.00 (15.21)
r²SCAN+rVV10 gap: 4.150 eV, spread 0.004 (4.144)
r²SCAN+rVV10 direct gap: 4.150 eV, spread 0.004 (4.144)
gap in the hybrid: 6.758 eV, spread 0.002 (6.755)
mean inverse hole mass: 0.30 per electron mass, spread 0.00 (0.30)
mean inverse electron mass: 0.59 per electron mass, spread 0.00 (0.58)

Polymorph F3 at 200 K: F3-1 75%, F3-6 25%. That is 1.6 effective orderings, and DFT moved 34% of the weight.
volume: 15.20 Å³/atom, spread 0.01 (15.20)
r²SCAN+rVV10 gap: 4.142 eV, spread 0.015 (4.130)
r²SCAN+rVV10 direct gap: 4.142 eV, spread 0.015 (4.130)
gap in the hybrid: 6.754 eV, spread 0.008 (6.748)
mean inverse hole mass: 0.30 per electron mass, spread 0.01 (0.31)
mean inverse electron mass: 0.58 per electron mass, spread 0.01 (0.58)

Polymorph F3 at 300 K: F3-6 48%, F3-1 47%, S149 5.5%. That is 2.2 effective orderings, and DFT moved 21% of the weight.
volume: 15.20 Å³/atom, spread 0.01 (15.19)
r²SCAN+rVV10 gap: 4.131 eV, spread 0.020 (4.124)
r²SCAN+rVV10 direct gap: 4.131 eV, spread 0.020 (4.124)
gap in the hybrid: 6.748 eV, spread 0.012 (6.744)
mean inverse hole mass: 0.31 per electron mass, spread 0.01 (0.31)
mean inverse electron mass: 0.58 per electron mass, spread 0.01 (0.58)

Polymorph F3 at 450 K: F3-6 59%, F3-1 26%, S149 16%. That is 2.3 effective orderings, and DFT moved 10% of the weight.
volume: 15.19 Å³/atom, spread 0.01 (15.19)
r²SCAN+rVV10 gap: 4.121 eV, spread 0.021 (4.118)
r²SCAN+rVV10 direct gap: 4.121 eV, spread 0.021 (4.118)
gap in the hybrid: 6.741 eV, spread 0.015 (6.739)
mean inverse hole mass: 0.31 per electron mass, spread 0.01 (0.31)
mean inverse electron mass: 0.58 per electron mass, spread 0.01 (0.57)

Polymorph F3 at 600 K: F3-6 59%, S149 24%, F3-1 17%. That is 2.3 effective orderings, and DFT moved 5.9% of the weight.
volume: 15.19 Å³/atom, spread 0.01 (15.19)
r²SCAN+rVV10 gap: 4.115 eV, spread 0.021 (4.114)
r²SCAN+rVV10 direct gap: 4.115 eV, spread 0.020 (4.114)
gap in the hybrid: 6.737 eV, spread 0.016 (6.736)
mean inverse hole mass: 0.32 per electron mass, spread 0.02 (0.32)
mean inverse electron mass: 0.58 per electron mass, spread 0.02 (0.57)

Polymorph F3 at 750 K: F3-6 57%, S149 30%, F3-1 12%. That is 2.3 effective orderings, and DFT moved 4.3% of the weight.
volume: 15.19 Å³/atom, spread 0.01 (15.19)
r²SCAN+rVV10 gap: 4.112 eV, spread 0.020 (4.111)
r²SCAN+rVV10 direct gap: 4.112 eV, spread 0.020 (4.111)
gap in the hybrid: 6.734 eV, spread 0.017 (6.734)
mean inverse hole mass: 0.32 per electron mass, spread 0.02 (0.32)
mean inverse electron mass: 0.57 per electron mass, spread 0.03 (0.57)

Polymorph F3 at 900 K: F3-6 54%, S149 34%, F3-1 10%, F3-43 1.5%. That is 2.4 effective orderings, and DFT moved 3.6% of the weight.
volume: 15.19 Å³/atom, spread 0.02 (15.19)
r²SCAN+rVV10 gap: 4.109 eV, spread 0.020 (4.109)
r²SCAN+rVV10 direct gap: 4.109 eV, spread 0.020 (4.109)
gap in the hybrid: 6.732 eV, spread 0.017 (6.732)
mean inverse hole mass: 0.32 per electron mass, spread 0.02 (0.32)
mean inverse electron mass: 0.57 per electron mass, spread 0.05 (0.57)

Polymorph F3 at 1050 K: F3-6 52%, S149 37%, F3-1 8.3%, F3-43 3.0%. That is 2.4 effective orderings, and DFT moved 3.4% of the weight.
volume: 15.19 Å³/atom, spread 0.02 (15.19)
r²SCAN+rVV10 gap: 4.107 eV, spread 0.021 (4.107)
r²SCAN+rVV10 direct gap: 4.107 eV, spread 0.020 (4.108)
gap in the hybrid: 6.731 eV, spread 0.017 (6.731)
mean inverse hole mass: 0.32 per electron mass, spread 0.02 (0.32)
mean inverse electron mass: 0.56 per electron mass, spread 0.07 (0.57)

Polymorph F3 at 1200 K: F3-6 49%, S149 39%, F3-1 7.2%, F3-43 4.9%. That is 2.5 effective orderings, and DFT moved 3.9% of the weight.
volume: 15.18 Å³/atom, spread 0.03 (15.19)
r²SCAN+rVV10 gap: 4.105 eV, spread 0.021 (4.106)
r²SCAN+rVV10 direct gap: 4.106 eV, spread 0.020 (4.106)
gap in the hybrid: 6.730 eV, spread 0.017 (6.730)
mean inverse hole mass: 0.33 per electron mass, spread 0.02 (0.32)
mean inverse electron mass: 0.56 per electron mass, spread 0.09 (0.57)

Polymorph F3 at 1500 K: F3-6 45%, S149 40%, F3-43 10%, F3-1 5.7%. That is 2.7 effective orderings, and DFT moved 5.2% of the weight.
volume: 15.18 Å³/atom, spread 0.04 (15.18)
r²SCAN+rVV10 gap: 4.101 eV, spread 0.022 (4.103)
r²SCAN+rVV10 direct gap: 4.103 eV, spread 0.020 (4.104)
gap in the hybrid: 6.728 eV, spread 0.016 (6.729)
mean inverse hole mass: 0.33 per electron mass, spread 0.03 (0.33)
mean inverse electron mass: 0.54 per electron mass, spread 0.12 (0.55)

Polymorph F3 at 1800 K: F3-6 40%, S149 39%, F3-43 16%, F3-1 4.7%. That is 2.9 effective orderings, and DFT moved 6.4% of the weight.
volume: 15.17 Å³/atom, spread 0.05 (15.18)
r²SCAN+rVV10 gap: 4.098 eV, spread 0.023 (4.101)
r²SCAN+rVV10 direct gap: 4.100 eV, spread 0.020 (4.102)
gap in the hybrid: 6.727 eV, spread 0.016 (6.728)
mean inverse hole mass: 0.34 per electron mass, spread 0.03 (0.33)
mean inverse electron mass: 0.51 per electron mass, spread 0.15 (0.54)

Polymorph F1 at 100 K: F1-7 52%, F1-1 43%, F1-2 4.0%. That is 2.2 effective orderings, and DFT moved 35% of the weight.
volume: 15.37 Å³/atom, spread 0.02 (15.36)
r²SCAN+rVV10 gap: 3.785 eV, spread 0.005 (3.787)
r²SCAN+rVV10 direct gap: 3.786 eV, spread 0.005 (3.790)
gap in the hybrid: 6.354 eV, spread 0.009 (6.358)
mean inverse hole mass: 0.07 per electron mass, spread 0.01 (0.07)
mean inverse electron mass: 0.03 per electron mass, spread 0.00 (0.03)

Polymorph F1 at 200 K: F1-7 57%, F1-1 26%, F1-2 11%, F1-10 3.4%, S30 1.3%. That is 2.4 effective orderings, and DFT moved 32% of the weight.
volume: 15.36 Å³/atom, spread 0.02 (15.36)
r²SCAN+rVV10 gap: 3.785 eV, spread 0.015 (3.781)
r²SCAN+rVV10 direct gap: 3.787 eV, spread 0.012 (3.786)
gap in the hybrid: 6.356 eV, spread 0.014 (6.357)
mean inverse hole mass: 0.07 per electron mass, spread 0.01 (0.08)
mean inverse electron mass: 0.03 per electron mass, spread 0.01 (0.03)

Polymorph F1 at 300 K: F1-7 52%, F1-1 19%, F1-2 14%, F1-10 7.2%, S30 5.3%. That is 3.0 effective orderings, and DFT moved 27% of the weight.
volume: 15.36 Å³/atom, spread 0.02 (15.35)
r²SCAN+rVV10 gap: 3.779 eV, spread 0.031 (3.771)
r²SCAN+rVV10 direct gap: 3.783 eV, spread 0.022 (3.779)
gap in the hybrid: 6.353 eV, spread 0.027 (6.351)
mean inverse hole mass: 0.07 per electron mass, spread 0.02 (0.09)
mean inverse electron mass: 0.03 per electron mass, spread 0.01 (0.03)

Polymorph F1 at 450 K: F1-7 42%, F1-2 14%, F1-1 14%, S30 12%, F1-10 10%. That is 4.1 effective orderings, and DFT moved 20% of the weight.
volume: 15.35 Å³/atom, spread 0.02 (15.35)
r²SCAN+rVV10 gap: 3.767 eV, spread 0.046 (3.759)
r²SCAN+rVV10 direct gap: 3.775 eV, spread 0.033 (3.771)
gap in the hybrid: 6.345 eV, spread 0.041 (6.342)
mean inverse hole mass: 0.09 per electron mass, spread 0.03 (0.10)
mean inverse electron mass: 0.03 per electron mass, spread 0.02 (0.04)

Polymorph F1 at 600 K: F1-7 35%, S30 17%, F1-2 13%, F1-10 11%, F1-1 11%. That is 5.0 effective orderings, and DFT moved 15% of the weight.
volume: 15.35 Å³/atom, spread 0.02 (15.35)
r²SCAN+rVV10 gap: 3.756 eV, spread 0.054 (3.750)
r²SCAN+rVV10 direct gap: 3.768 eV, spread 0.038 (3.764)
gap in the hybrid: 6.337 eV, spread 0.049 (6.335)
mean inverse hole mass: 0.09 per electron mass, spread 0.04 (0.10)
mean inverse electron mass: 0.04 per electron mass, spread 0.02 (0.04)

Polymorph F1 at 750 K: F1-7 30%, S30 19%, F1-2 12%, F1-10 11%, F1-14 10%. That is 5.6 effective orderings, and DFT moved 12% of the weight.
volume: 15.35 Å³/atom, spread 0.02 (15.34)
r²SCAN+rVV10 gap: 3.748 eV, spread 0.058 (3.743)
r²SCAN+rVV10 direct gap: 3.763 eV, spread 0.042 (3.760)
gap in the hybrid: 6.331 eV, spread 0.053 (6.329)
mean inverse hole mass: 0.10 per electron mass, spread 0.04 (0.11)
mean inverse electron mass: 0.04 per electron mass, spread 0.02 (0.04)

Polymorph F1 at 900 K: F1-7 26%, S30 21%, F1-14 12%, F1-10 11%, S64 11%. That is 5.9 effective orderings, and DFT moved 9.5% of the weight.
volume: 15.35 Å³/atom, spread 0.02 (15.34)
r²SCAN+rVV10 gap: 3.743 eV, spread 0.061 (3.738)
r²SCAN+rVV10 direct gap: 3.759 eV, spread 0.043 (3.756)
gap in the hybrid: 6.327 eV, spread 0.056 (6.325)
mean inverse hole mass: 0.11 per electron mass, spread 0.04 (0.11)
mean inverse electron mass: 0.04 per electron mass, spread 0.02 (0.04)

Polymorph F1 at 1050 K: F1-7 24%, S30 22%, S64 13%, F1-14 13%, F1-10 11%. That is 6.0 effective orderings, and DFT moved 7.9% of the weight.
volume: 15.35 Å³/atom, spread 0.02 (15.34)
r²SCAN+rVV10 gap: 3.738 eV, spread 0.062 (3.735)
r²SCAN+rVV10 direct gap: 3.756 eV, spread 0.044 (3.753)
gap in the hybrid: 6.323 eV, spread 0.058 (6.322)
mean inverse hole mass: 0.11 per electron mass, spread 0.04 (0.12)
mean inverse electron mass: 0.04 per electron mass, spread 0.02 (0.04)

Polymorph F1 at 1200 K: S30 23%, F1-7 22%, S64 15%, F1-14 13%, F1-10 11%. That is 6.0 effective orderings, and DFT moved 6.8% of the weight.
volume: 15.35 Å³/atom, spread 0.02 (15.34)
r²SCAN+rVV10 gap: 3.734 eV, spread 0.064 (3.731)
r²SCAN+rVV10 direct gap: 3.753 eV, spread 0.045 (3.751)
gap in the hybrid: 6.320 eV, spread 0.059 (6.319)
mean inverse hole mass: 0.11 per electron mass, spread 0.05 (0.12)
mean inverse electron mass: 0.04 per electron mass, spread 0.02 (0.05)

Polymorph F1 at 1500 K: S30 23%, F1-7 19%, S64 19%, F1-14 14%, F1-10 10%. That is 5.9 effective orderings, and DFT moved 5.3% of the weight.
volume: 15.34 Å³/atom, spread 0.02 (15.34)
r²SCAN+rVV10 gap: 3.728 eV, spread 0.065 (3.726)
r²SCAN+rVV10 direct gap: 3.749 eV, spread 0.046 (3.747)
gap in the hybrid: 6.315 eV, spread 0.061 (6.314)
mean inverse hole mass: 0.12 per electron mass, spread 0.05 (0.12)
mean inverse electron mass: 0.05 per electron mass, spread 0.02 (0.05)

Polymorph F1 at 1800 K: S64 23%, S30 23%, F1-7 17%, F1-14 14%, F1-10 10%. That is 5.7 effective orderings, and DFT moved 4.4% of the weight.
volume: 15.34 Å³/atom, spread 0.02 (15.34)
r²SCAN+rVV10 gap: 3.723 eV, spread 0.066 (3.721)
r²SCAN+rVV10 direct gap: 3.745 eV, spread 0.047 (3.744)
gap in the hybrid: 6.310 eV, spread 0.063 (6.309)
mean inverse hole mass: 0.12 per electron mass, spread 0.05 (0.13)
mean inverse electron mass: 0.05 per electron mass, spread 0.02 (0.05)

Polymorph S37, which is taken as one ordered structure:
volume: 15.38 Å³/atom
r²SCAN+rVV10 gap: 3.636 eV
r²SCAN+rVV10 direct gap: 3.674 eV
gap in the hybrid: 6.162 eV
mean inverse hole mass: 0.09 per electron mass
mean inverse electron mass: 0.29 per electron mass

Polymorph S60 at 100 K, from its state S60 alone, its lowest in free energy:
volume: 15.61 Å³/atom
r²SCAN+rVV10 gap: 3.533 eV
r²SCAN+rVV10 direct gap: 3.611 eV
gap in the hybrid: 6.023 eV
mean inverse hole mass: 0.11 per electron mass
mean inverse electron mass: 0.54 per electron mass

Polymorph S60 at 200 K, from its state S60 alone, its lowest in free energy:
volume: 15.61 Å³/atom
r²SCAN+rVV10 gap: 3.533 eV
r²SCAN+rVV10 direct gap: 3.611 eV
gap in the hybrid: 6.023 eV
mean inverse hole mass: 0.11 per electron mass
mean inverse electron mass: 0.54 per electron mass

Polymorph S60 at 300 K, from its state S60 alone, its lowest in free energy:
volume: 15.61 Å³/atom
r²SCAN+rVV10 gap: 3.533 eV
r²SCAN+rVV10 direct gap: 3.611 eV
gap in the hybrid: 6.023 eV
mean inverse hole mass: 0.11 per electron mass
mean inverse electron mass: 0.54 per electron mass

Polymorph S60 at 450 K, from its state S60 alone, its lowest in free energy:
volume: 15.61 Å³/atom
r²SCAN+rVV10 gap: 3.533 eV
r²SCAN+rVV10 direct gap: 3.611 eV
gap in the hybrid: 6.023 eV
mean inverse hole mass: 0.11 per electron mass
mean inverse electron mass: 0.54 per electron mass

Polymorph S60 at 600 K, from its state S60 alone, its lowest in free energy:
volume: 15.61 Å³/atom
r²SCAN+rVV10 gap: 3.533 eV
r²SCAN+rVV10 direct gap: 3.611 eV
gap in the hybrid: 6.023 eV
mean inverse hole mass: 0.11 per electron mass
mean inverse electron mass: 0.54 per electron mass

Polymorph S60 at 750 K, from its state S60 alone, its lowest in free energy:
volume: 15.61 Å³/atom
r²SCAN+rVV10 gap: 3.533 eV
r²SCAN+rVV10 direct gap: 3.611 eV
gap in the hybrid: 6.023 eV
mean inverse hole mass: 0.11 per electron mass
mean inverse electron mass: 0.54 per electron mass

Polymorph S60 at 900 K, from its state S60 alone, its lowest in free energy:
volume: 15.61 Å³/atom
r²SCAN+rVV10 gap: 3.533 eV
r²SCAN+rVV10 direct gap: 3.611 eV
gap in the hybrid: 6.023 eV
mean inverse hole mass: 0.11 per electron mass
mean inverse electron mass: 0.54 per electron mass

Polymorph S60 at 1050 K, from its state S60 alone, its lowest in free energy:
volume: 15.61 Å³/atom
r²SCAN+rVV10 gap: 3.533 eV
r²SCAN+rVV10 direct gap: 3.611 eV
gap in the hybrid: 6.023 eV
mean inverse hole mass: 0.11 per electron mass
mean inverse electron mass: 0.54 per electron mass

Polymorph S60 at 1200 K, from its state S114 alone, its lowest in free energy:
volume: 15.65 Å³/atom
r²SCAN+rVV10 gap: 3.462 eV
r²SCAN+rVV10 direct gap: 3.541 eV
gap in the hybrid: 5.971 eV
mean inverse hole mass: 0.21 per electron mass
mean inverse electron mass: 0.51 per electron mass

Polymorph S60 at 1500 K, from its state S114 alone, its lowest in free energy:
volume: 15.65 Å³/atom
r²SCAN+rVV10 gap: 3.462 eV
r²SCAN+rVV10 direct gap: 3.541 eV
gap in the hybrid: 5.971 eV
mean inverse hole mass: 0.21 per electron mass
mean inverse electron mass: 0.51 per electron mass

Polymorph S60 at 1800 K, from its state S114 alone, its lowest in free energy:
volume: 15.65 Å³/atom
r²SCAN+rVV10 gap: 3.462 eV
r²SCAN+rVV10 direct gap: 3.541 eV
gap in the hybrid: 5.971 eV
mean inverse hole mass: 0.21 per electron mass
mean inverse electron mass: 0.51 per electron mass

Polymorph S748, which is taken as one ordered structure:
volume: 15.50 Å³/atom
r²SCAN+rVV10 gap: 3.694 eV
r²SCAN+rVV10 direct gap: 3.712 eV
gap in the hybrid: 6.258 eV
mean inverse hole mass: 0.08 per electron mass
mean inverse electron mass: 0.32 per electron mass

Polymorph S2340, which is taken as one ordered structure:
volume: 14.96 Å³/atom
r²SCAN+rVV10 gap: 4.144 eV
r²SCAN+rVV10 direct gap: 4.144 eV
gap in the hybrid: 6.884 eV
mean inverse hole mass: 0.10 per electron mass
mean inverse electron mass: 0.07 per electron mass

The average r²SCAN+rVV10 gap of polymorph F1 at 300 K, as each ordering's share times its value:
F1-7: 0.5167 × 3.789 = 1.9578
F1-1: 0.1939 × 3.780 = 0.7329
F1-2: 0.1387 × 3.795 = 0.5263
F1-10: 0.0719 × 3.768 = 0.2709
S30: 0.0530 × 3.662 = 0.1942
F1-14: 0.0198 × 3.782 = 0.0750
S64: 0.0060 × 3.644 = 0.0219
The sum is 3.7790 over shares of 1.0001, which gives 3.779 eV.

The average r²SCAN+rVV10 gap of polymorph F1 at 900 K, as each ordering's share times its value:
F1-7: 0.2643 × 3.789 = 1.0015
S30: 0.2116 × 3.662 = 0.7748
F1-14: 0.1162 × 3.782 = 0.4394
F1-10: 0.1131 × 3.768 = 0.4262
S64: 0.1116 × 3.644 = 0.4066
F1-2: 0.1075 × 3.795 = 0.4079
F1-1: 0.0757 × 3.780 = 0.2862
The sum is 3.7426 over shares of 1.0000, which gives 3.743 eV.

The average r²SCAN+rVV10 gap of polymorph F2 at 300 K, as each ordering's share times its value:
F2-7: 0.5519 × 2.959 = 1.6332
F2-1: 0.2923 × 2.932 = 0.8569
F2-25: 0.1558 × 2.921 = 0.4551
The sum is 2.9452 over shares of 1.0000, which gives 2.945 eV.

The average r²SCAN+rVV10 gap of polymorph F2 at 900 K, as each ordering's share times its value:
F2-7: 0.5043 × 2.959 = 1.4923
F2-25: 0.4150 × 2.921 = 1.2122
F2-1: 0.0726 × 2.932 = 0.2129
F2-47: 0.0080 × 3.003 = 0.0241
The sum is 2.9416 over shares of 1.0000, which gives 2.942 eV.

The average r²SCAN+rVV10 gap of polymorph F3 at 300 K, as each ordering's share times its value:
F3-6: 0.4763 × 4.117 = 1.9610
F3-1: 0.4687 × 4.151 = 1.9455
S149: 0.0550 × 4.087 = 0.2248
The sum is 4.1313 over shares of 1.0000, which gives 4.131 eV.

The average r²SCAN+rVV10 gap of polymorph F3 at 900 K, as each ordering's share times its value:
F3-6: 0.5427 × 4.117 = 2.2344
S149: 0.3424 × 4.087 = 1.3993
F3-1: 0.0995 × 4.151 = 0.4129
F3-43: 0.0154 × 4.063 = 0.0624
The sum is 4.1090 over shares of 0.9999, which gives 4.109 eV.

The mean density of states of polymorph F1 at 300 K, per eV and atom, every 0.2 eV from -8 eV, with each ordering's valence top or Fermi level at 0:
0.00 0.01 0.06 0.22 0.11 0.11 0.10 0.15 0.20 0.12 0.19 0.27 0.36 0.50 0.44 0.70 1.03 1.10 0.74 0.94 0.92 0.99 1.10 1.27 1.35 1.50 1.75 1.36 0.79 0.82 0.56 0.23 0.26 0.23 0.15 0.11 0.12 0.17 0.12 0.04 0.13 0.01 0.00 0.00 0.00 0.00 0.00 0.00 0.00 0.00 0.00 0.00 0.00 0.00 0.00 0.00 0.00 0.00 0.03 0.13 0.02 0.06 0.09 0.08 0.14 0.12 0.14 0.18 0.19 0.19 0.19

The mean density of states of polymorph F1 at 900 K, per eV and atom, every 0.2 eV from -8 eV, with each ordering's valence top or Fermi level at 0:
0.00 0.03 0.10 0.18 0.11 0.10 0.11 0.15 0.20 0.12 0.21 0.31 0.38 0.48 0.50 0.70 1.04 1.02 0.73 0.91 0.92 1.00 1.12 1.34 1.38 1.52 1.67 1.30 0.76 0.82 0.57 0.26 0.26 0.22 0.12 0.11 0.12 0.17 0.11 0.05 0.12 0.01 0.00 0.00 0.00 0.00 0.00 0.00 0.00 0.00 0.00 0.00 0.00 0.00 0.00 0.00 0.00 0.00 0.05 0.11 0.02 0.08 0.08 0.10 0.14 0.11 0.16 0.18 0.19 0.20 0.18

The mean density of states of polymorph F2 at 300 K, per eV and atom, every 0.2 eV from -8 eV, with each ordering's valence top or Fermi level at 0:
0.02 0.17 0.15 0.02 0.14 0.11 0.07 0.05 0.18 0.27 0.36 0.52 0.55 0.55 0.97 1.00 0.89 0.80 0.89 0.88 0.93 1.01 1.24 1.52 1.93 1.57 1.12 0.64 0.80 0.61 0.26 0.09 0.12 0.08 0.11 0.05 0.08 0.11 0.13 0.06 0.11 0.01 0.00 0.00 0.00 0.00 0.00 0.00 0.00 0.00 0.00 0.00 0.00 0.00 0.01 0.09 0.06 0.00 0.00 0.01 0.04 0.08 0.20 0.14 0.06 0.13 0.16 0.18 0.17 0.15 0.14 0.18 0.20 0.17 0.19 0.13 0.06 0.12 0.20 0.14 0.18 0.22 0.31 0.37 0.41 0.53 0.64 0.60 0.62 0.61 0.55 0.54 0.62 0.74 0.82 0.84

The mean density of states of polymorph F2 at 900 K, per eV and atom, every 0.2 eV from -8 eV, with each ordering's valence top or Fermi level at 0:
0.02 0.16 0.15 0.02 0.14 0.11 0.07 0.04 0.17 0.29 0.36 0.56 0.55 0.50 0.94 1.07 0.94 0.81 0.87 0.85 0.88 0.99 1.24 1.54 1.90 1.56 1.16 0.59 0.81 0.67 0.27 0.10 0.12 0.08 0.09 0.05 0.07 0.11 0.13 0.07 0.11 0.01 0.00 0.00 0.00 0.00 0.00 0.00 0.00 0.00 0.00 0.00 0.00 0.00 0.02 0.09 0.06 0.00 0.00 0.01 0.04 0.09 0.20 0.13 0.06 0.12 0.16 0.18 0.17 0.15 0.15 0.19 0.19 0.18 0.19 0.12 0.06 0.13 0.19 0.13 0.17 0.22 0.33 0.37 0.40 0.53 0.64 0.60 0.63 0.61 0.55 0.54 0.62 0.74 0.82 0.84

The mean density of states of polymorph F3 at 300 K, per eV and atom, every 0.2 eV from -8 eV, with each ordering's valence top or Fermi level at 0:
0.00 0.02 0.08 0.20 0.06 0.11 0.08 0.18 0.25 0.13 0.14 0.29 0.34 0.47 0.55 0.72 0.81 0.93 1.00 0.93 0.89 0.85 1.01 1.19 1.39 1.61 1.78 1.42 0.84 0.61 0.72 0.45 0.11 0.17 0.18 0.14 0.14 0.12 0.10 0.18 0.12 0.00 0.00 0.00 0.00 0.00 0.00 0.00 0.00 0.00 0.00 0.00 0.00 0.00 0.00 0.00 0.00 0.00 0.00 0.00 0.01 0.05 0.12 0.12 0.14 0.18 0.21 0.19 0.17 0.16 0.24

The mean density of states of polymorph F3 at 900 K, per eV and atom, every 0.2 eV from -8 eV, with each ordering's valence top or Fermi level at 0:
0.00 0.05 0.11 0.15 0.05 0.11 0.08 0.19 0.25 0.10 0.17 0.33 0.39 0.45 0.53 0.73 0.89 0.87 0.95 0.92 0.86 0.86 1.06 1.27 1.38 1.61 1.71 1.33 0.86 0.67 0.65 0.48 0.17 0.15 0.14 0.14 0.14 0.12 0.09 0.19 0.11 0.00 0.00 0.00 0.00 0.00 0.00 0.00 0.00 0.00 0.00 0.00 0.00 0.00 0.00 0.00 0.00 0.00 0.00 0.00 0.01 0.06 0.12 0.12 0.14 0.18 0.22 0.18 0.18 0.18 0.24

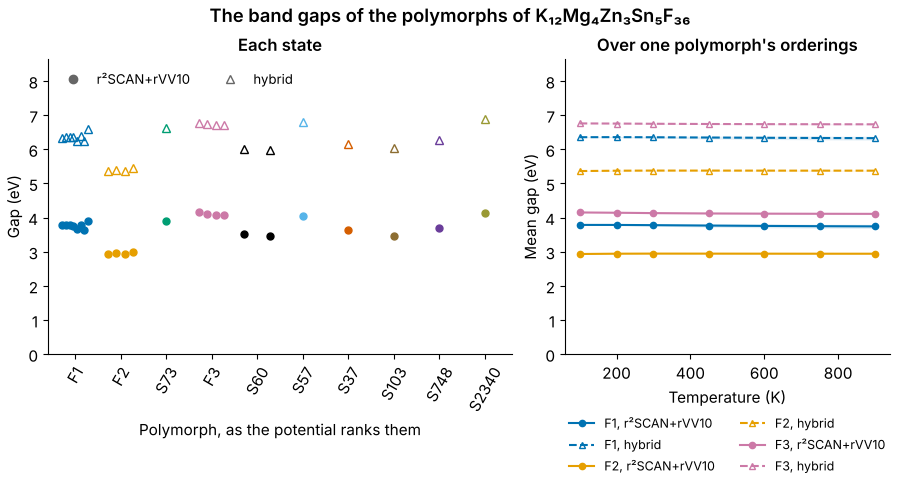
Left, the gaps of each polymorph's states that have DFT, with the hybrid's as triangles; in r²SCAN+rVV10 F1 has 3.64 to 3.89 eV, counting the cell that began quasirandom. Right, each polymorph with shared sites averaged over its own static orderings alone, with their spread shaded. In r²SCAN+rVV10 F1 has 3.78 eV at 300 K and 3.74 at 900 K; F2 has 2.95 eV at 300 K and 2.94 at 900 K; F3 has 4.13 eV at 300 K and 4.11 at 900 K.

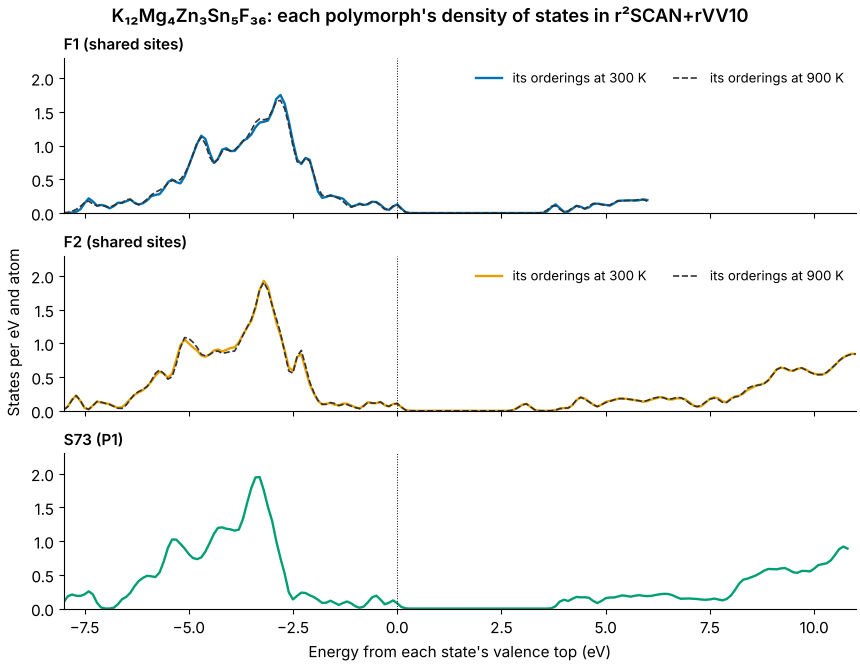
The density of states of F1, F2 and S73, the lowest 3 polymorphs in the potential at 300 K that have DFT. F1 and F2 are each averaged over its own static orderings, as weighted at 300 and 900 K. Each state's valence top is put at 0, and each is smeared by 0.1 eV.
